# The vibrations of K2AgPb3AuO6

The nominal charges in K2AgPb3AuO6 are K +1, Ag +1, Pb +2, Au +3 and O -2. These are the harmonic vibrations of its low states, in a learned interatomic potential.

## S1, at 0.0 meV/atom

Harmonic phonons, in a supercell of 39 atoms: the mean frequency is 7.01 THz and the highest 18.36 THz.
At Γ, in THz: 0.00 0.00 0.00 1.10 1.47 1.75 1.85 2.05 2.10 2.29 2.46 2.59 2.94 3.35 3.76 3.80 4.25 4.73 4.87 5.15 6.52 6.84 8.00 8.72 8.77 9.07 9.85 10.56 10.57 11.17 11.51 12.11 12.23 12.92 13.91 14.58 15.49 17.56 18.04
This small supercell only interpolates most wave vectors, so imaginary modes in it are weak evidence of instability. They came out at q = (0, 0.5, 0.5), 1.52i THz; q = (0, 0.5, 0), 1.38i THz; q = (0, 0.333, -0.333), 1.37i THz; q = (0, 0.333, 0.333), 1.28i THz.
On the mesh, 1.3% of the modes came out below 0.3i THz. Imaginary modes count as real in what follows.
The zero-point energy is 43.6 meV/atom. The vibrational free energy is -11.9 meV/atom at 300 K and -307.3 at 900 K, with entropies of 3.91 and 7.02 k per atom.

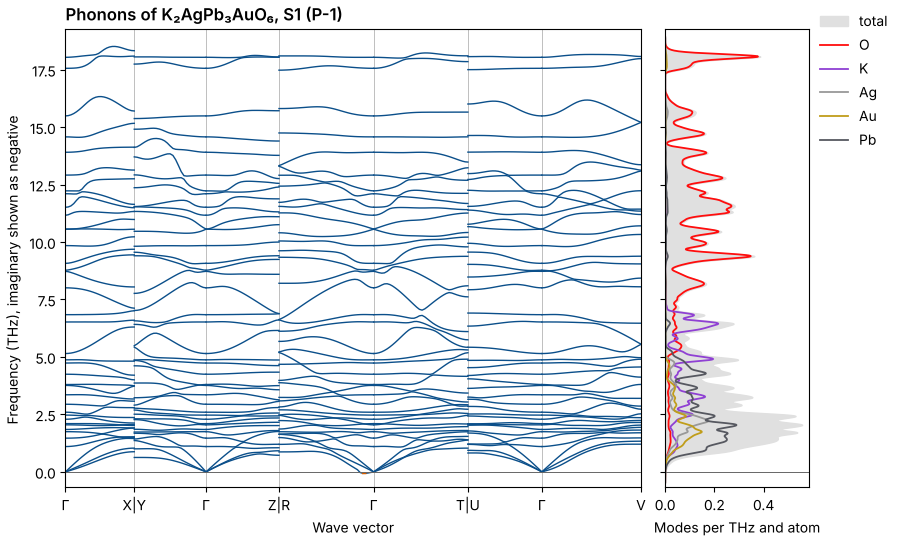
The phonon dispersion of S1, the lowest state, and its density of states by element, from finite displacements in a supercell of 832 atoms in the learned potential, with no splitting of longitudinal and transverse optical modes at Γ. No branch is imaginary by more than 0.1i THz. The search's smaller supercell had given 1.52i THz at q = (0, 0.5, 0.5), which this one doesn't bear out. The top tenth of the frequency range, which ends near 18.5 THz, is 96% O by kinetic energy, and the lowest 15% of the modes are 53% Pb and 21% Au.

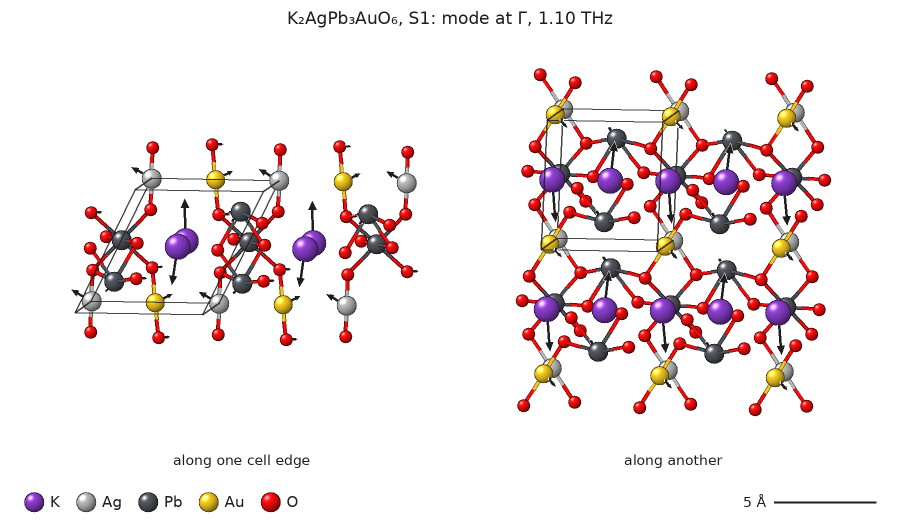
The lowest optical mode at Γ, in S1: 1.10 THz (37 cm⁻¹). By kinetic energy it is 41% K, 31% Au, 15% Ag and 11% Pb. The arrows give the atoms' displacements, much enlarged and seen along two edges of the cell. Those under 15% of the largest are left out.

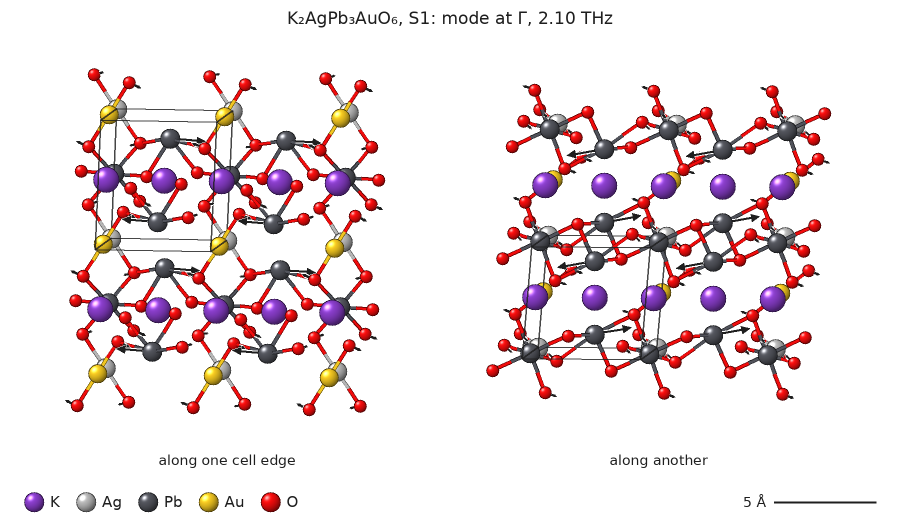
The mode at Γ in which Pb carries most of the motion, in S1: 2.10 THz (70 cm⁻¹). By kinetic energy it is 99% Pb. The arrows give the atoms' displacements, much enlarged and seen along two edges of the cell. Those under 15% of the largest are left out.

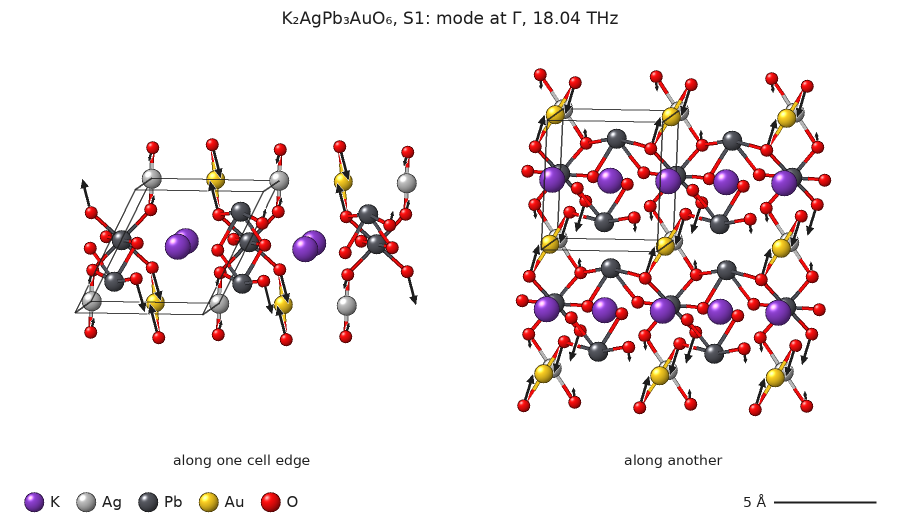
The highest mode at Γ, in S1: 18.04 THz (602 cm⁻¹). By kinetic energy it is 100% O. The arrows give the atoms' displacements, much enlarged and seen along two edges of the cell. Those under 15% of the largest are left out.

## S10, at +11.3 meV/atom

Harmonic phonons, in a supercell of 52 atoms: the mean frequency is 7.02 THz and the highest 19.05 THz.
This small supercell only interpolates most wave vectors, so imaginary modes in it are weak evidence of instability. They came out at q = (0, 0.5, 0.5), 1.24i THz; q = (0, 0.5, 0), 1.21i THz; q = (0.5, 0, 0), 0.58i THz.
On the mesh, 1.0% of the modes came out below 0.3i THz. Imaginary modes count as real in what follows.
The zero-point energy is 43.6 meV/atom. The vibrational free energy is -11.4 meV/atom at 300 K and -306.0 at 900 K, with entropies of 3.89 and 7.00 k per atom.

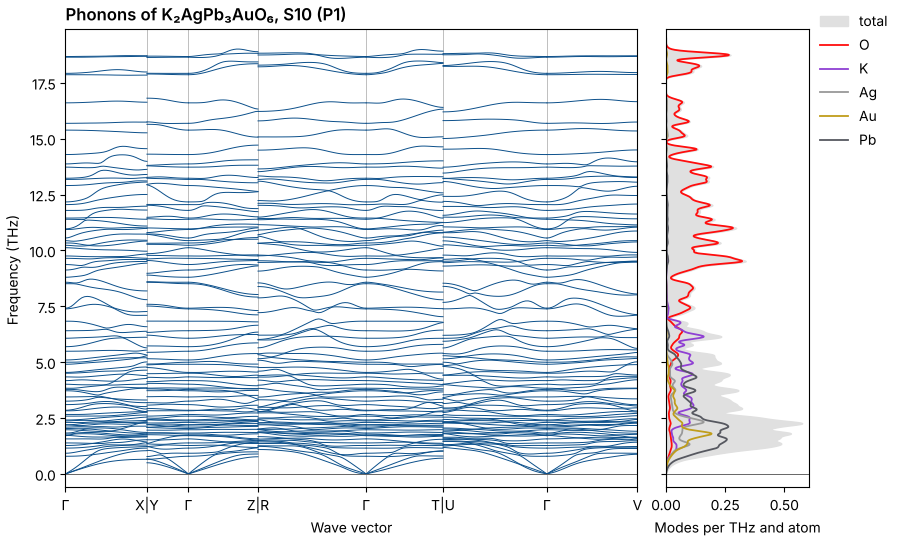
The phonon dispersion of S10, at +11.3 meV/atom, and its density of states by element, from finite displacements in a supercell of 832 atoms in the learned potential, with no splitting of longitudinal and transverse optical modes at Γ. No branch is imaginary. The search's smaller supercell had given 1.24i THz at q = (0, 0.5, 0.5), which this one doesn't bear out. The top tenth of the frequency range, which ends near 19.2 THz, is 96% O by kinetic energy, and the lowest 15% of the modes are 51% Pb and 21% Au.

## S11, at +13.0 meV/atom

Harmonic phonons, in a supercell of 104 atoms: the mean frequency is 6.96 THz and the highest 18.57 THz.
This small supercell only interpolates most wave vectors, so imaginary modes in it are weak evidence of instability. They came out at q = (0, 0.5, 0.5), 1.62i THz (its cell is too large to follow); q = (0, 0.5, 0), 1.62i THz (its cell is too large to follow); q = (0.5, 0, 0), 1.59i THz (its cell is too large to follow); q = (0.5, 0, 0.5), 1.58i THz (its cell is too large to follow).
On the mesh, 1.3% of the modes came out below 0.3i THz. Imaginary modes count as real in what follows.
The zero-point energy is 43.3 meV/atom. The vibrational free energy is -12.1 meV/atom at 300 K and -307.9 at 900 K, with entropies of 3.92 and 7.02 k per atom.

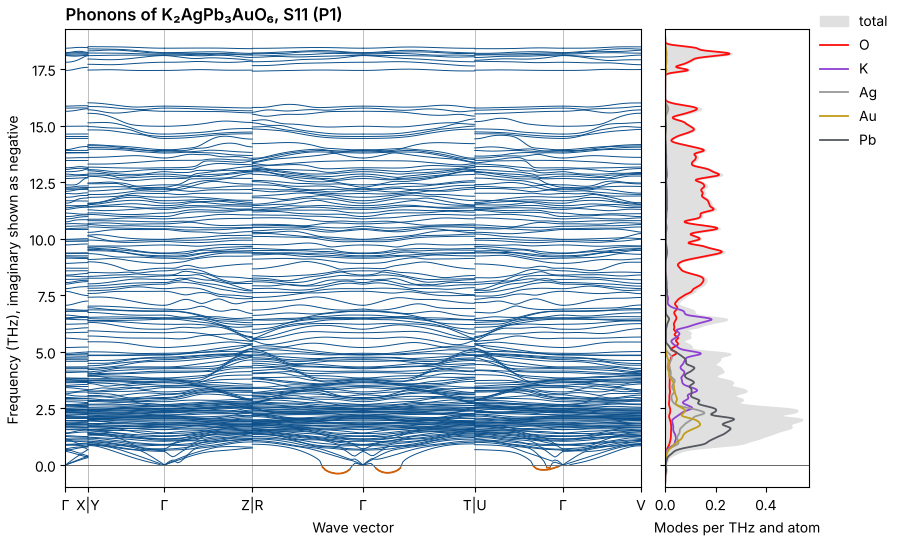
The phonon dispersion of S11, at +13.0 meV/atom, and its density of states by element, from finite displacements in a supercell of 832 atoms in the learned potential, with no splitting of longitudinal and transverse optical modes at Γ. A branch dips to 0.38i THz, but only where it is interpolated: at the wave vectors that the supercell holds, none is imaginary. The search's smaller supercell had given 1.62i THz at q = (0, 0.5, 0.5), which this one doesn't bear out. The top tenth of the frequency range, which ends near 18.5 THz, is 96% O by kinetic energy, and the lowest 15% of the modes are 52% Pb and 19% Au.
